# Charges and bonding: Ti2Si3Se9O, polymorph F1

The nominal charges in Ti2Si3Se9O are Ti +4, Si +4, Se -2 and O -2.

Values are for ordering F1-1 (Cm) alone. It stands for 100% of this polymorph's weight at 300 K, which includes any orderings that have no DFT of their own.

Bader's analysis divides space at the surfaces across which the electron density has no gradient, so that each nucleus has a basin. The basins were found in the density of all electrons, rebuilt from the projector-augmented waves, with the weights of Yu and Trinkle in critic2. The smooth valence density was then added up in them, since a grid can't resolve the cusps at the nuclei.

The cell has 30 atoms, and these vectors in Å, which fix the axes x, y and z and all fractional coordinates: a₁ = (0.0000, -3.5652, 0.0000); a₂ = (-7.1037, 1.7826, -0.0049); a₃ = (-1.6992, 1.7826, -28.3440). The density is that of r²SCAN+rVV10 in VASP at 600 eV, on a 7×4×1 mesh of k-points, and is tabulated on a grid of 54×108×432 points.

```
       N       E                     dE             d eps       ncg     rms          rms(c)
DAV:   1    -0.411760276014E+03   -0.41176E+03   -0.78680E+00  6288   0.310E+01    0.817E+00
DAV:   2    -0.433569030502E+03   -0.21809E+02   -0.12445E+01  6584   0.481E+01    0.367E+01
DAV:   3    -0.410400517145E+03    0.23169E+02   -0.33026E+01  6264   0.617E+01    0.151E+01
DAV:   4    -0.409497424532E+03    0.90309E+00   -0.14220E+01  6416   0.248E+01    0.767E+00
DAV:   5    -0.409006701703E+03    0.49072E+00   -0.18760E+00  6432   0.758E+00    0.594E+00
DAV:   6    -0.408589265455E+03    0.41744E+00   -0.58335E-01  6912   0.590E+00    0.365E+00
DAV:   7    -0.408482608700E+03    0.10666E+00   -0.78979E-01  6736   0.641E+00    0.306E+00
DAV:   8    -0.408378589863E+03    0.10402E+00   -0.25197E-01  6464   0.490E+00    0.167E+00
DAV:   9    -0.408336865858E+03    0.41724E-01   -0.12311E-01  6112   0.184E+00    0.153E+00
DAV:  10    -0.408292475500E+03    0.44390E-01   -0.88308E-02  7008   0.214E+00    0.109E+00
DAV:  11    -0.408281478646E+03    0.10997E-01   -0.43142E-02  6528   0.126E+00    0.431E-01
DAV:  12    -0.408277519157E+03    0.39595E-02   -0.75470E-03  6920   0.842E-01    0.424E-01
DAV:  13    -0.408271716302E+03    0.58029E-02   -0.12430E-02  6648   0.678E-01    0.244E-01
DAV:  14    -0.408272228020E+03   -0.51172E-03   -0.91197E-03  6736   0.542E-01    0.192E-01
DAV:  15    -0.408271875410E+03    0.35261E-03   -0.18568E-03  7072   0.299E-01    0.924E-02
DAV:  16    -0.408271926212E+03   -0.50802E-04   -0.42586E-04  6568   0.145E-01    0.631E-02
DAV:  17    -0.408271899686E+03    0.26526E-04   -0.21383E-04  6304   0.967E-02    0.225E-02
DAV:  18    -0.408271906982E+03   -0.72952E-05   -0.42372E-05  4384   0.533E-02
   1 F= -.40827191E+03 E0= -.40827125E+03  d E =-.131418E-02
```

This is critic2's table, with the atoms in order of atomic number. Volumes are in bohr³, each of 0.14818 Å³. The last column has the valence electrons in each basin, and the columns cp, ncp and mult, which label the sites, aren't used. Nor are Pop and Lap, the sums of the whole density and its Laplacian, which the cusps spoil.

```
* Integrated atomic properties
# Integrable properties 1 to 4
# Id   cp   ncp   Name  Z   mult     Volume            Pop             Lap          electrons
  1    1    1      O    8   --   1.33542280E+02  9.64013992E+00  1.90598976E-01  7.63847958E+00
  2    2    2      O    8   --   1.14610879E+02  9.62300085E+00  9.61943803E-02  7.64381993E+00
  3    3    3      Si   14  --   6.03175540E+01  1.17993117E+01  5.01432398E-02  1.93486148E+00
  4    4    4      Si   14  --   4.89198678E+01  1.14561520E+01  1.41874993E-01  1.57114312E+00
  5    5    5      Si   14  --   3.68197192E+01  1.08950682E+01  4.32193448E-02  1.23713164E+00
  6    6    6      Si   14  --   5.01602350E+01  1.14417126E+01 -6.18861363E-01  1.60080835E+00
  7    7    7      Si   14  --   5.96500005E+01  1.18174499E+01  1.02968929E-01  1.93001716E+00
  8    8    8      Si   14  --   6.15087637E+01  1.18187991E+01 -2.26406921E-01  1.93933897E+00
  9    9    9      Ti   22  --   6.78147621E+01  1.94933457E+01  6.33934543E-02  1.03358529E+01
  10   10   10     Ti   22  --   6.87369753E+01  2.01600166E+01 -2.17866816E-01  1.03446560E+01
  11   11   11     Ti   22  --   6.76625004E+01  2.02020588E+01 -5.04425072E-01  1.03347161E+01
  12   12   12     Ti   22  --   6.78423727E+01  1.99820349E+01 -4.78197136E-02  1.03441974E+01
  13   13   13     Se   34  --   2.44690868E+02  3.36478194E+01 -4.26256135E-01  7.02699723E+00
  14   14   14     Se   34  --   2.49533959E+02  3.35667231E+01  9.49992844E-02  7.06105657E+00
  15   15   15     Se   34  --   2.51368549E+02  3.84603680E+01  1.12416138E+00  7.05484904E+00
  16   16   16     Se   34  --   2.45335536E+02  3.95290020E+01 -2.86376204E-01  7.12063737E+00
  17   17   17     Se   34  --   2.48191453E+02  4.25781232E+01 -1.49858421E+00  7.04552739E+00
  18   18   18     Se   34  --   2.20112607E+02  3.36079472E+01  4.93341662E-01  6.92766558E+00
  19   19   19     Se   34  --   2.13627007E+02  3.33198108E+01  7.98665288E-01  6.74390058E+00
  20   20   20     Se   34  --   2.08381679E+02  3.35216700E+01  1.77336450E-01  6.80385426E+00
  21   21   21     Se   34  --   2.08413097E+02  3.35397507E+01 -9.48579759E-02  6.89772884E+00
  22   22   22     Se   34  --   2.00141190E+02  3.34889480E+01 -1.77301624E-01  6.99847801E+00
  23   23   23     Se   34  --   2.25685460E+02  3.64762856E+01  1.90476746E-01  7.02811986E+00
  24   24   24     Se   34  --   2.19187024E+02  3.35957325E+01  1.74770461E-02  7.05493372E+00
  25   25   25     Se   34  --   2.17312082E+02  3.35625408E+01 -3.70344044E-02  6.92613465E+00
  26   26   26     Se   34  --   2.24641189E+02  3.36598143E+01  8.02088757E-02  6.98707508E+00
  27   27   27     Se   34  --   2.12624690E+02  3.59564154E+01 -9.68881067E-02  6.74829596E+00
  28   28   28     Se   34  --   1.95387720E+02  3.33280425E+01  4.89694553E-01  6.82594802E+00
  29   29   29     Se   34  --   2.14575518E+02  3.35246291E+01  1.55381733E-01  6.89108026E+00
  30   30   30     Se   34  --   2.07244840E+02  3.35217141E+01 -7.74577871E-02  7.00269423E+00
------------------------------------------------------------------------------------------------
  Sum                            4.84404038E+03  7.97214427E+02 -5.07938136E-12  1.91999999E+02
```

critic2 took 4.7 s, reading the grids included, with 16 threads (AMD EPYC).

The basins hold 192.000 of the cell's 192 valence electrons, and fill 717.81 of its 717.81 Å³. An atom's charge is the valence count that the calculation gives it, less the electrons N in its basin. Its radius is that of a sphere of the basin's volume.

| Site | Atoms | Fractional position | Valence | N | Charge (e) | Volume (Å³) | Radius (Å) |
| --- | --- | --- | --- | --- | --- | --- | --- |
| Ti1 | 1 | 0.118 0.128 0.108 | 12 | 10.336 | +1.664 | 10.05 | 1.34 |
| Ti2 | 1 | 0.464 0.907 0.022 | 12 | 10.345 | +1.655 | 10.19 | 1.34 |
| Ti3 | 1 | 0.740 0.776 0.705 | 12 | 10.335 | +1.665 | 10.03 | 1.34 |
| Ti4 | 1 | 0.093 0.570 0.616 | 12 | 10.344 | +1.656 | 10.05 | 1.34 |
| Si1 | 1 | 0.457 0.390 0.524 | 4 | 1.935 | +2.065 | 8.94 | 1.29 |
| Si2 | 1 | 0.325 0.243 0.407 | 4 | 1.571 | +2.429 | 7.25 | 1.20 |
| Si3 | 1 | 0.155 0.985 0.325 | 4 | 1.237 | +2.763 | 5.46 | 1.09 |
| Si4 | 1 | 0.253 0.269 0.237 | 4 | 1.601 | +2.399 | 7.43 | 1.21 |
| Si5 | 1 | 0.818 0.706 0.929 | 4 | 1.930 | +2.070 | 8.84 | 1.28 |
| Si6 | 1 | 0.620 0.417 0.823 | 4 | 1.939 | +2.061 | 9.11 | 1.30 |
| Se1 | 1 | 0.054 0.598 0.511 | 6 | 7.027 | -1.027 | 36.26 | 2.05 |
| Se2 | 1 | 0.305 0.125 0.484 | 6 | 7.061 | -1.061 | 36.98 | 2.07 |
| Se3 | 1 | 0.910 0.434 0.387 | 6 | 7.055 | -1.055 | 37.25 | 2.07 |
| Se4 | 1 | 0.553 0.794 0.312 | 6 | 7.121 | -1.121 | 36.36 | 2.06 |
| Se5 | 1 | 0.852 0.474 0.229 | 6 | 7.045 | -1.045 | 36.78 | 2.06 |
| Se6 | 1 | 0.105 0.017 0.193 | 6 | 6.928 | -0.928 | 32.62 | 1.98 |
| Se7 | 1 | 0.734 0.358 0.110 | 6 | 6.744 | -0.744 | 31.66 | 1.96 |
| Se8 | 1 | 0.472 0.840 0.104 | 6 | 6.804 | -0.804 | 30.88 | 1.95 |
| Se9 | 1 | 0.081 0.149 0.013 | 6 | 6.898 | -0.898 | 30.88 | 1.95 |
| Se10 | 1 | 0.825 0.641 0.008 | 6 | 6.998 | -0.998 | 29.66 | 1.92 |
| Se11 | 1 | 0.407 0.905 0.910 | 6 | 7.028 | -1.028 | 33.44 | 2.00 |
| Se12 | 1 | 0.659 0.413 0.904 | 6 | 7.055 | -1.055 | 32.48 | 1.98 |
| Se13 | 1 | 0.753 0.714 0.793 | 6 | 6.926 | -0.926 | 32.20 | 1.97 |
| Se14 | 1 | 0.016 0.228 0.805 | 6 | 6.987 | -0.987 | 33.29 | 2.00 |
| Se15 | 1 | 0.357 0.009 0.706 | 6 | 6.748 | -0.748 | 31.51 | 1.96 |
| Se16 | 1 | 0.098 0.498 0.698 | 6 | 6.826 | -0.826 | 28.95 | 1.90 |
| Se17 | 1 | 0.711 0.813 0.610 | 6 | 6.891 | -0.891 | 31.80 | 1.97 |
| Se18 | 1 | 0.451 0.301 0.601 | 6 | 7.003 | -1.003 | 30.71 | 1.94 |
| O1 | 1 | 0.214 0.048 0.380 | 6 | 7.638 | -1.638 | 19.79 | 1.68 |
| O2 | 1 | 0.236 0.180 0.293 | 6 | 7.644 | -1.644 | 16.98 | 1.59 |

For an error bar the charges were found again in r²SCAN with lighter settings: 500 eV, a 4×2×1 mesh, a grid of 48×90×360 points and no rVV10.

```
* Integrated atomic properties
# Integrable properties 1 to 4
# Id   cp   ncp   Name  Z   mult     Volume            Pop             Lap          electrons
  1    1    1      O    8   --   1.33150706E+02  9.64565438E+00 -4.57648388E-01  7.63236794E+00
  2    2    2      O    8   --   1.14151757E+02  9.63249273E+00  4.92476762E-03  7.63728298E+00
  3    3    3      Si   14  --   6.03133288E+01  1.18720250E+01 -2.25622625E-01  1.93563262E+00
  4    4    4      Si   14  --   4.90628028E+01  1.13519649E+01  1.97543073E-01  1.57355862E+00
  5    5    5      Si   14  --   3.69992087E+01  1.09534439E+01  2.46950474E-01  1.24057880E+00
  6    6    6      Si   14  --   5.01968817E+01  1.13673137E+01  6.69359151E-02  1.60062508E+00
  7    7    7      Si   14  --   5.95701672E+01  1.14262641E+01  1.22766199E-02  1.92900684E+00
  8    8    8      Si   14  --   6.15541457E+01  1.14505793E+01 -3.12311296E-03  1.94132268E+00
  9    9    9      Ti   22  --   6.78149459E+01  1.92053392E+01  1.23738827E-01  1.03312544E+01
  10   10   10     Ti   22  --   6.87553286E+01  1.95486859E+01  9.22406665E-02  1.03397003E+01
  11   11   11     Ti   22  --   6.76436445E+01  1.95045139E+01 -8.96624518E-01  1.03294628E+01
  12   12   12     Ti   22  --   6.78201137E+01  1.95773203E+01 -2.00324709E-01  1.03386541E+01
  13   13   13     Se   34  --   2.44953788E+02  3.43854111E+01  4.90684648E-01  7.03383811E+00
  14   14   14     Se   34  --   2.49255355E+02  3.34501944E+01  1.28065644E-01  7.05474988E+00
  15   15   15     Se   34  --   2.51360821E+02  3.46928651E+01 -9.13612393E-03  7.05848654E+00
  16   16   16     Se   34  --   2.45794676E+02  3.34832005E+01 -7.58452328E-02  7.12341617E+00
  17   17   17     Se   34  --   2.48482525E+02  3.34921738E+01 -2.67739110E-01  7.05077923E+00
  18   18   18     Se   34  --   2.19891305E+02  3.33289507E+01  8.10759553E-02  6.92575073E+00
  19   19   19     Se   34  --   2.13616120E+02  3.34333773E+01  5.22641950E-01  6.74426061E+00
  20   20   20     Se   34  --   2.08477763E+02  3.32335697E+01 -3.38942902E-01  6.80749514E+00
  21   21   21     Se   34  --   2.08432024E+02  3.33770634E+01 -2.46185332E-01  6.89911278E+00
  22   22   22     Se   34  --   2.00056644E+02  3.38946171E+01 -9.59811180E-02  6.99945205E+00
  23   23   23     Se   34  --   2.25917825E+02  3.33955715E+01  1.34476926E-01  7.03355010E+00
  24   24   24     Se   34  --   2.18846654E+02  3.35303967E+01 -2.40706621E-01  7.04728199E+00
  25   25   25     Se   34  --   2.17063900E+02  3.34771594E+01  2.15937964E-01  6.92252344E+00
  26   26   26     Se   34  --   2.24954543E+02  3.34245249E+01 -6.33797627E-02  6.99494309E+00
  27   27   27     Se   34  --   2.12777971E+02  3.49290717E+01  9.20113973E-01  6.74969549E+00
  28   28   28     Se   34  --   1.95374822E+02  3.37702806E+01 -1.08322754E-01  6.82915601E+00
  29   29   29     Se   34  --   2.14604625E+02  3.35224526E+01  9.70939429E-02  6.89249044E+00
  30   30   30     Se   34  --   2.07145983E+02  3.34575211E+01 -1.05119038E-01  7.00356984E+00
------------------------------------------------------------------------------------------------
  Sum                            4.84404038E+03  7.71813999E+02 -1.84070814E-12  1.91999999E+02
```

critic2 took 3.6 s, reading the grids included, with 16 threads (AMD EPYC).

Then they were found with those settings in the hybrid HSE06.

```
       N       E                     dE             d eps       ncg     rms          rms(c)
DAV:   1    -0.207045846424E+03   -0.20705E+03   -0.46003E+00  2224   0.168E+01    0.294E+00
DAV:   2    -0.206913524470E+03    0.13232E+00   -0.64485E-01  2688   0.631E+00    0.184E+00
DAV:   3    -0.206942935860E+03   -0.29411E-01   -0.17388E-01  2840   0.298E+00    0.162E+00
DAV:   4    -0.206922406098E+03    0.20530E-01   -0.31907E-02  2656   0.136E+00    0.116E+00
DAV:   5    -0.206918366373E+03    0.40397E-02   -0.23856E-02  2608   0.874E-01    0.860E-01
DAV:   6    -0.206917842240E+03    0.52413E-03   -0.73345E-03  2504   0.513E-01    0.655E-01
DAV:   7    -0.206916310167E+03    0.15321E-02   -0.97882E-04  1496   0.471E-01    0.489E-01
DAV:   8    -0.206916162667E+03    0.14750E-03   -0.24620E-03  1712   0.219E-01    0.374E-01
DAV:   9    -0.206915703545E+03    0.45912E-03   -0.31740E-04  1136   0.233E-01    0.274E-01
DAV:  10    -0.206915487286E+03    0.21626E-03   -0.35515E-04  1080   0.176E-01    0.205E-01
DAV:  11    -0.206915291089E+03    0.19620E-03   -0.26763E-04  1056   0.199E-01    0.154E-01
DAV:  12    -0.206915135725E+03    0.15536E-03   -0.23863E-04  1080   0.167E-01    0.116E-01
DAV:  13    -0.206915007756E+03    0.12797E-03   -0.23506E-04  1056   0.163E-01    0.870E-02
DAV:  14    -0.206914894510E+03    0.11325E-03   -0.18888E-04  1008   0.170E-01
   1 F= -.20691489E+03 E0= -.20691489E+03  d E =-.362303E-19
```

```
* Integrated atomic properties
# Integrable properties 1 to 4
# Id   cp   ncp   Name  Z   mult     Volume            Pop             Lap          electrons
  1    1    1      O    8   --   1.33196436E+02  9.64546334E+00 -4.91384179E-01  7.63207835E+00
  2    2    2      O    8   --   1.14100517E+02  9.63327973E+00  7.93111421E-03  7.63693543E+00
  3    3    3      Si   14  --   6.02402502E+01  1.18810543E+01 -2.37062923E-01  1.94533482E+00
  4    4    4      Si   14  --   4.91046494E+01  1.13625136E+01  1.81097860E-01  1.58408801E+00
  5    5    5      Si   14  --   3.72755872E+01  1.09701444E+01  2.50209809E-01  1.25662369E+00
  6    6    6      Si   14  --   5.03212125E+01  1.13825236E+01  3.94120772E-02  1.61493753E+00
  7    7    7      Si   14  --   5.95462076E+01  1.14369380E+01  7.04056604E-03  1.93942292E+00
  8    8    8      Si   14  --   6.15200556E+01  1.14610328E+01 -9.70711351E-04  1.95204769E+00
  9    9    9      Ti   22  --   6.78699967E+01  1.91643352E+01  1.07707093E-01  1.02893863E+01
  10   10   10     Ti   22  --   6.86506956E+01  1.95032397E+01  9.76643151E-02  1.02937585E+01
  11   11   11     Ti   22  --   6.76777820E+01  1.94613299E+01 -9.06304607E-01  1.02868298E+01
  12   12   12     Ti   22  --   6.76886855E+01  1.95281788E+01 -1.83173166E-01  1.02904614E+01
  13   13   13     Se   34  --   2.44939004E+02  3.43817478E+01  4.91330759E-01  7.03315161E+00
  14   14   14     Se   34  --   2.49301162E+02  3.34425482E+01  1.22847501E-01  7.04946205E+00
  15   15   15     Se   34  --   2.51260034E+02  3.46809287E+01  1.21034095E-02  7.04706458E+00
  16   16   16     Se   34  --   2.45455020E+02  3.34709004E+01 -3.32931112E-02  7.10904255E+00
  17   17   17     Se   34  --   2.48633679E+02  3.34921312E+01 -2.56662206E-01  7.04728638E+00
  18   18   18     Se   34  --   2.20234901E+02  3.33468511E+01  7.65507692E-02  6.94065076E+00
  19   19   19     Se   34  --   2.14053423E+02  3.34652413E+01  5.64980909E-01  6.77340844E+00
  20   20   20     Se   34  --   2.08113154E+02  3.32454791E+01 -3.65913871E-01  6.81746211E+00
  21   21   21     Se   34  --   2.08247056E+02  3.33958711E+01 -2.47946378E-01  6.91605864E+00
  22   22   22     Se   34  --   1.99862131E+02  3.39007245E+01 -8.10926374E-02  7.00440745E+00
  23   23   23     Se   34  --   2.25815168E+02  3.33928859E+01  1.23020184E-01  7.03040192E+00
  24   24   24     Se   34  --   2.18935184E+02  3.35267404E+01 -2.42488790E-01  7.04371057E+00
  25   25   25     Se   34  --   2.17189658E+02  3.34858222E+01  2.17568284E-01  6.93292336E+00
  26   26   26     Se   34  --   2.25261056E+02  3.34275213E+01 -6.27207679E-02  6.99885325E+00
  27   27   27     Se   34  --   2.13231319E+02  3.49557104E+01  9.85142152E-01  6.77850106E+00
  28   28   28     Se   34  --   1.94981627E+02  3.37775167E+01 -1.59810911E-01  6.83870856E+00
  29   29   29     Se   34  --   2.14412567E+02  3.35359416E+01  8.30242082E-02  6.90893584E+00
  30   30   30     Se   34  --   2.06922158E+02  3.34591077E+01 -9.88067500E-02  7.00806519E+00
------------------------------------------------------------------------------------------------
  Sum                            4.84404038E+03  7.71813703E+02  6.87533364E-13  1.91999999E+02
```

The error bar is the root of the sum of the squares of the two changes in each element's mean. It covers the settings and the choice between these two functionals, and not the choice of how to divide space.

| Element | First run (e) | Lighter settings (e) | HSE06 (e) | ± |
| --- | --- | --- | --- | --- |
| Ti | +1.660 | +1.665 | +1.710 | 0.045 |
| Si | +2.298 | +2.297 | +2.285 | 0.012 |
| Se | -0.952 | -0.954 | -0.960 | 0.006 |
| O | -1.641 | -1.635 | -1.635 | 0.006 |

Hirshfeld's rule divides space otherwise. It shares the density at each point among the atoms in proportion to their free, neutral densities, and usually gives smaller charges. Here it was applied to the smooth valence density of the first run.

```
* Integrated atomic properties
# Integrable properties 1 to 4
# Id   cp   ncp   Name  Z   mult     Volume            Pop             Lap          electrons
  1    1    1      O    8   --   7.08615944E+01  8.28173435E+00 -2.93226586E+00  6.26021874E+00
  2    2    2      O    8   --   6.26414594E+01  8.25894568E+00 -2.97011013E+00  6.26001742E+00
  3    3    3      Si   14  --   1.34988909E+02  1.36822677E+01  1.74014864E+00  3.78373010E+00
  4    4    4      Si   14  --   1.46170065E+02  1.36122562E+01  2.84577587E+00  3.70992413E+00
  5    5    5      Si   14  --   1.43633936E+02  1.33068986E+01  3.84264460E+00  3.64890310E+00
  6    6    6      Si   14  --   1.38794627E+02  1.35795453E+01  2.80909769E+00  3.71992312E+00
  7    7    7      Si   14  --   1.31846752E+02  1.37091829E+01  1.76725047E+00  3.78691161E+00
  8    8    8      Si   14  --   1.36982069E+02  1.37097652E+01  1.80939143E+00  3.79422767E+00
  9    9    9      Ti   22  --   1.40425810E+02  2.09868582E+01  1.83375652E+00  1.17513414E+01
  10   10   10     Ti   22  --   1.38787044E+02  2.16403791E+01  1.78328442E+00  1.17469952E+01
  11   11   11     Ti   22  --   1.39307524E+02  2.16964593E+01  1.84470414E+00  1.17507320E+01
  12   12   12     Ti   22  --   1.37706841E+02  2.14708414E+01  1.79530333E+00  1.17545325E+01
  13   13   13     Se   34  --   2.02883143E+02  3.26459827E+01 -1.02508294E+00  6.04660068E+00
  14   14   14     Se   34  --   2.08684776E+02  3.25733399E+01 -8.91296859E-01  6.08719175E+00
  15   15   15     Se   34  --   2.05669186E+02  3.74786423E+01 -9.06769768E-01  6.09178178E+00
  16   16   16     Se   34  --   1.97434055E+02  3.84942587E+01 -9.09327437E-01  6.10533443E+00
  17   17   17     Se   34  --   2.04483641E+02  4.16148275E+01 -9.03854679E-01  6.10013004E+00
  18   18   18     Se   34  --   1.84280562E+02  3.27982081E+01 -8.30709431E-01  6.14320719E+00
  19   19   19     Se   34  --   1.80730524E+02  3.27011638E+01 -7.35690723E-01  6.16009775E+00
  20   20   20     Se   34  --   1.75867778E+02  3.27970769E+01 -8.45894988E-01  6.11799501E+00
  21   21   21     Se   34  --   1.72105230E+02  3.27588789E+01 -9.10679361E-01  6.15733486E+00
  22   22   22     Se   34  --   1.64467367E+02  3.25543358E+01 -9.99921807E-01  6.09511883E+00
  23   23   23     Se   34  --   1.85510011E+02  3.54792333E+01 -1.02323517E+00  6.05110333E+00
  24   24   24     Se   34  --   1.81268607E+02  3.26223847E+01 -9.17470085E-01  6.10083083E+00
  25   25   25     Se   34  --   1.80536229E+02  3.27520599E+01 -8.67382659E-01  6.14074695E+00
  26   26   26     Se   34  --   1.86795738E+02  3.27444979E+01 -8.95915223E-01  6.08880057E+00
  27   27   27     Se   34  --   1.79713158E+02  3.53411333E+01 -7.33524662E-01  6.16682932E+00
  28   28   28     Se   34  --   1.62839578E+02  3.25896457E+01 -8.69841344E-01  6.12800363E+00
  29   29   29     Se   34  --   1.77891587E+02  3.27527965E+01 -9.05210737E-01  6.15936732E+00
  30   30   30     Se   34  --   1.70732574E+02  3.25808271E+01 -9.97173263E-01  6.09206801E+00
------------------------------------------------------------------------------------------------
  Sum                            4.84404038E+03  7.97214427E+02 -1.41536560E-10  1.91999999E+02
```

critic2 took 7.0 s, reading the grids included, with 16 threads (AMD EPYC).

| Element | Valence | Mean N | Hirshfeld charge (e) | Bader charge (e) |
| --- | --- | --- | --- | --- |
| Ti | 12 | 11.751 | +0.249 | +1.660 |
| Si | 4 | 3.741 | +0.259 | +2.298 |
| Se | 6 | 6.113 | -0.113 | -0.952 |
| O | 6 | 6.260 | -0.260 | -1.641 |

The nominal charges are oxidation states that were assumed with the composition, and not calculated, so they need not be this structure's. Against them the mean Bader charges are Ti +1.66 for +4 (42%), Si +2.30 for +4 (57%), Se -0.95 for -2 (48%) and O -1.64 for -2 (82%).

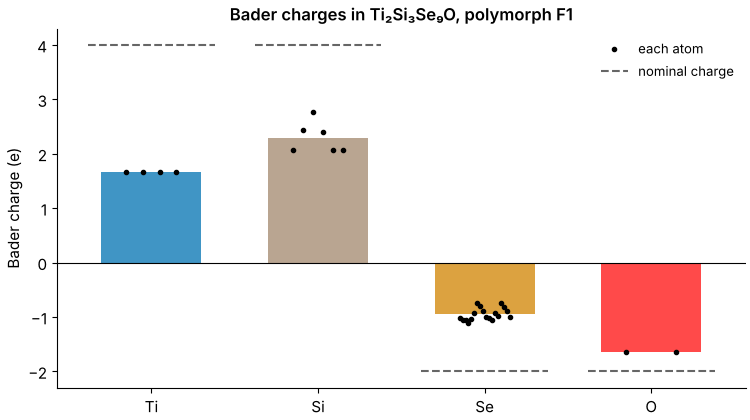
The Bader charge of each atom (dots) and each element's mean (bars), with the assumed nominal charges (dashed).

Neighbours are pairs with no third atom in the sphere that they span, and within 1.2 times either atom's nearest distance, with each distance scaled by the two covalent radii. A contact with under a fifth of the density of the densest one between the same elements is left out, as is one whose line dips twice. Along each pair's straight line the density of all electrons was interpolated, and its least value found. That lies close to the bond critical point of an unbent bond. It is low where closed shells touch, and higher where electrons are shared. Its place divides the distance into two radii.

| Pair | Distance (Å) | In the cell | Least density (e/Å³) | First radius (Å) | Second radius (Å) |
| --- | --- | --- | --- | --- | --- |
| Si3–O2 | 1.617 | 1 | 1.064 | 0.68 | 0.94 |
| Si2–O1 | 1.626 | 1 | 1.045 | 0.68 | 0.94 |
| Si3–O1 | 1.643 | 1 | 1.000 | 0.67 | 0.97 |
| Si4–O2 | 1.654 | 1 | 0.961 | 0.68 | 0.98 |
| Si6–Se13 | 2.234 | 1 | 0.675 | 0.83 | 1.41 |
| Si5–Se12 | 2.237 | 1 | 0.664 | 0.81 | 1.43 |
| Si4–Se6 | 2.247 | 1 | 0.675 | 0.81 | 1.44 |
| Si1–Se2 | 2.249 | 1 | 0.661 | 0.81 | 1.44 |
| Si1–Se18 | 2.250 | 1 | 0.671 | 0.83 | 1.42 |
| Si5–Se10 | 2.264 | 1 | 0.655 | 0.84 | 1.43 |
| Si3–Se4 | 2.284 | 2 | 0.646 | 0.82 | 1.46 |
| Si2–Se2 | 2.291 | 1 | 0.622 | 0.82 | 1.47 |
| Si2–Se3 | 2.293 | 2 | 0.631 | 0.83 | 1.47 |
| Si6–Se12 | 2.299 | 1 | 0.609 | 0.83 | 1.47 |
| Si4–Se5 | 2.304 | 2 | 0.620 | 0.83 | 1.47 |
| Si6–Se14 | 2.313 | 2 | 0.604 | 0.86 | 1.46 |
| Si5–Se11 | 2.320 | 2 | 0.597 | 0.86 | 1.46 |
| Si1–Se1 | 2.328 | 2 | 0.589 | 0.86 | 1.47 |
| Ti2–Se8 | 2.341 | 1 | 0.626 | 1.10 | 1.24 |
| Ti4–Se16 | 2.346 | 1 | 0.618 | 1.10 | 1.24 |
| Ti1–Se7 | 2.421 | 2 | 0.522 | 1.11 | 1.31 |
| Ti3–Se15 | 2.433 | 2 | 0.512 | 1.12 | 1.31 |
| Ti2–Se9 | 2.479 | 2 | 0.470 | 1.14 | 1.34 |
| Ti4–Se17 | 2.481 | 2 | 0.470 | 1.14 | 1.34 |
| Ti1–Se6 | 2.515 | 1 | 0.440 | 1.13 | 1.38 |
| Ti3–Se13 | 2.517 | 1 | 0.423 | 1.13 | 1.38 |
| Ti2–Se10 | 2.642 | 2 | 0.344 | 1.19 | 1.45 |
| Ti4–Se18 | 2.670 | 2 | 0.325 | 1.17 | 1.50 |
| Ti3–Se16 | 2.678 | 2 | 0.307 | 1.21 | 1.47 |
| Ti1–Se9 | 2.684 | 1 | 0.302 | 1.21 | 1.48 |
| Ti3–Se17 | 2.697 | 1 | 0.294 | 1.21 | 1.48 |
| Ti1–Se8 | 2.718 | 2 | 0.285 | 1.22 | 1.49 |
| Ti4–Se1 | 2.993 | 1 | 0.168 | 1.29 | 1.71 |

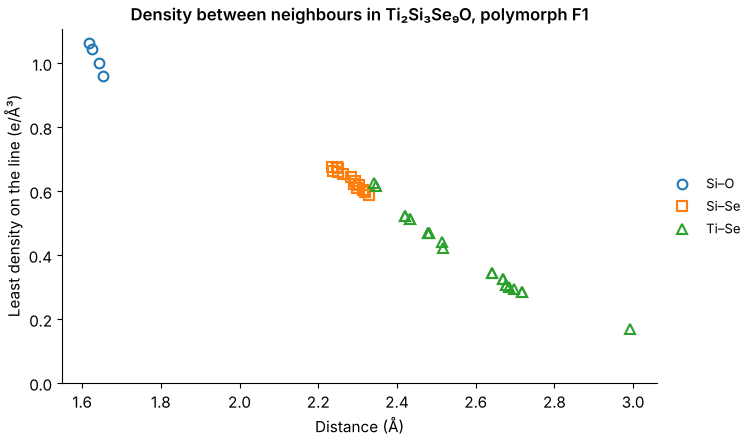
The least electron density on the straight line between each pair of neighbours, against their distance.

This is the density in e/Å³ along the densest contact of each pair of elements, against the share of the way from the first atom to the second.

| Share | Si–O, 1.62 Å | Si–Se, 2.23 Å | Ti–Se, 2.34 Å |
| --- | --- | --- | --- |
| 0.15 | 35.6 | 12.9 | 10.4 |
| 0.20 | 14.8 | 3.57 | 6.98 |
| 0.25 | 5.85 | 1.25 | 3.86 |
| 0.30 | 2.5 | 0.756 | 1.99 |
| 0.35 | 1.37 | 0.677 | 1.1 |
| 0.40 | 1.08 | 0.682 | 0.741 |
| 0.45 | 1.11 | 0.709 | 0.631 |
| 0.50 | 1.29 | 0.757 | 0.646 |
| 0.55 | 1.6 | 0.837 | 0.733 |
| 0.60 | 2.04 | 0.957 | 0.877 |
| 0.65 | 2.67 | 1.15 | 1.09 |
| 0.70 | 3.52 | 1.62 | 1.48 |
| 0.75 | 4.63 | 3.23 | 2.68 |
| 0.80 | 5.94 | 9.79 | 7.76 |
| 0.85 | 8.19 | 34.7 | 29 |

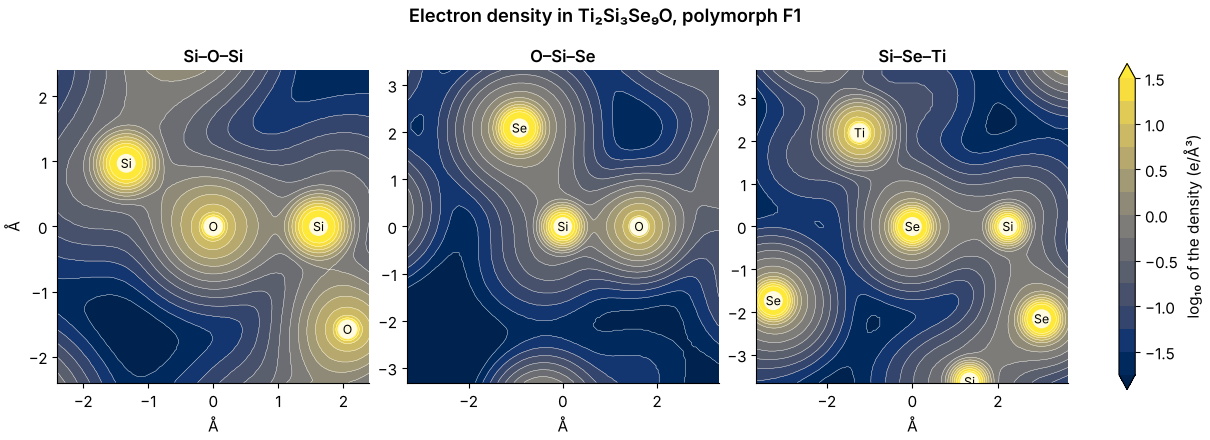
The density of all electrons in planes through Si–O–Si, O–Si–Se and Si–Se–Ti, with contours a quarter of a decade apart. Atoms within 0.35 Å of a plane are labelled.

The electron localisation function, ELF, is near 1 where electrons pair, 0.5 in a uniform gas, and near 0 between closed shells. It was found from the smooth valence orbitals on a grid of 24×48×180 points, so it is only qualitative near a nucleus, and means nothing inside the cores. These are its values along the same lines.

| Share | Si–O | Si–Se | Ti–Se |
| --- | --- | --- | --- |
| 0.25 | 0.30 | 0.75 | 0.76 |
| 0.30 | 0.49 | 0.84 | 0.60 |
| 0.35 | 0.65 | 0.88 | 0.40 |
| 0.40 | 0.75 | 0.89 | 0.32 |
| 0.45 | 0.80 | 0.89 | 0.41 |
| 0.50 | 0.83 | 0.88 | 0.60 |
| 0.55 | 0.85 | 0.86 | 0.76 |
| 0.60 | 0.85 | 0.84 | 0.83 |
| 0.65 | 0.84 | 0.81 | 0.84 |
| 0.70 | 0.81 | 0.76 | 0.82 |
| 0.75 | 0.74 | 0.68 | 0.77 |

| Pair | Mean ELF where the density is least |
| --- | --- |
| Si–O | 0.77 |
| Si–Se | 0.90 |
| Ti–Se | 0.35 |

Only the outer shell of Si counts in this ELF, which raises it beside that element even where a bond is ionic. A high value there doesn't show covalent bonding.

Its maxima above 0.6 that lie over 0.45 Å from every nucleus mark bonding pairs, lone pairs, or the closed outer shell of an anion or a cation. One this close to a heavy atom can lie inside its core. In a void with almost no density the function is unreliable. Those over 0.5 Å beyond the nearest atom's covalent radius aren't listed. This is the highest beside each site.

| Nearest site | ELF | Fractional position | Distance (Å) | Next nearest | Its distance (Å) |
| --- | --- | --- | --- | --- | --- |
| Se5 | 0.94 | 0.875 0.542 0.200 | 0.93 | Si4 | 2.79 |
| Se4 | 0.94 | 0.542 0.771 0.283 | 0.85 | Si3 | 2.64 |
| Se3 | 0.94 | 0.958 0.521 0.406 | 0.84 | Si2 | 2.65 |
| Se1 | 0.94 | 0.083 0.667 0.483 | 0.89 | Si1 | 2.82 |
| Se11 | 0.94 | 0.417 0.958 0.883 | 0.83 | Si5 | 2.79 |
| Se12 | 0.94 | 0.833 0.354 0.917 | 0.88 | Si5 | 2.64 |
| Se2 | 0.94 | 0.500 0.062 0.489 | 0.92 | Si2 | 2.70 |
| Se14 | 0.94 | 0.000 0.229 0.772 | 0.92 | Si6 | 2.70 |
| Se10 | 0.93 | 0.750 0.521 0.017 | 0.87 | Si5 | 2.74 |
| Se18 | 0.93 | 0.417 0.188 0.611 | 0.84 | Si1 | 2.79 |
| Si3 | 0.93 | 0.917 0.917 0.322 | 0.88 | Se4 | 1.41 |
| Se6 | 0.93 | 0.083 0.917 0.211 | 0.85 | Si4 | 2.66 |
| Se8 | 0.92 | 0.458 0.750 0.128 | 0.91 | Ti2 | 3.14 |
| Se13 | 0.92 | 0.708 0.792 0.811 | 0.85 | Si6 | 2.69 |
| Se17 | 0.92 | 0.750 0.917 0.594 | 0.83 | Ti4 | 3.06 |
| Se9 | 0.92 | 0.125 0.271 0.000 | 0.92 | Ti2 | 3.15 |
| Se16 | 0.92 | 0.042 0.396 0.717 | 0.87 | Se14 | 2.71 |
| Se7 | 0.91 | 0.792 0.479 0.106 | 0.86 | Se10 | 2.93 |
| Se15 | 0.91 | 0.417 0.125 0.700 | 0.83 | Se18 | 3.00 |
| Si4 | 0.91 | 0.500 0.354 0.233 | 0.95 | Se5 | 1.35 |
| Si2 | 0.91 | 0.167 0.312 0.400 | 0.86 | Se3 | 1.44 |
| Si1 | 0.90 | 0.417 0.292 0.506 | 0.90 | Se2 | 1.36 |
| Si6 | 0.90 | 0.375 0.354 0.817 | 0.90 | Se14 | 1.42 |
| Si5 | 0.90 | 0.042 0.771 0.917 | 0.91 | Se11 | 1.44 |
| O1 | 0.88 | 0.167 0.979 0.394 | 0.62 | Si2 | 1.93 |
| O2 | 0.87 | 0.292 0.250 0.306 | 0.64 | Si4 | 1.93 |
| Ti4 | 0.85 | 0.958 0.521 0.617 | 0.53 | Se18 | 2.16 |
| Ti1 | 0.85 | 0.208 0.083 0.106 | 0.52 | Se8 | 2.21 |
| Ti2 | 0.85 | 0.542 0.854 0.022 | 0.52 | Se10 | 2.13 |
| Ti3 | 0.85 | 0.833 0.729 0.706 | 0.53 | Se16 | 2.16 |

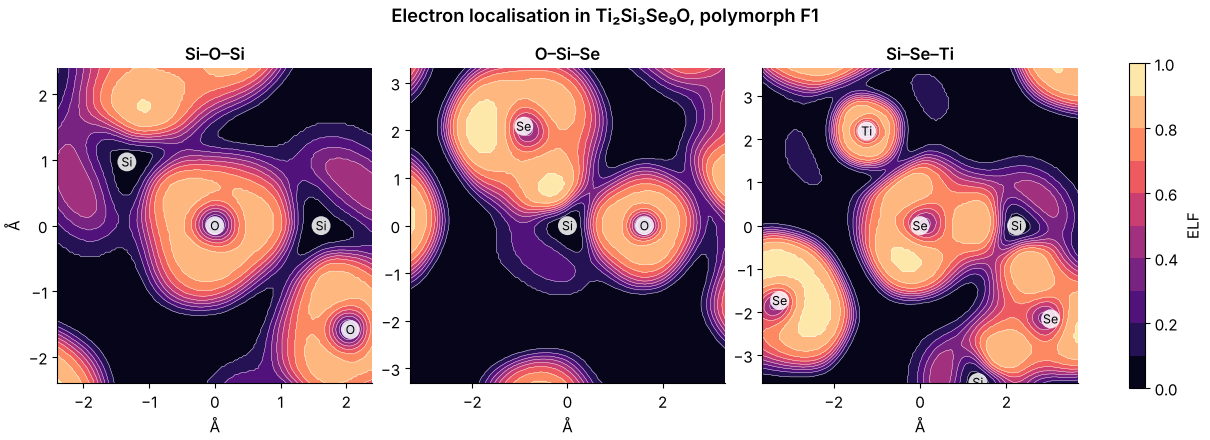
The electron localisation function of the valence electrons in planes through Si–O–Si, O–Si–Se and Si–Se–Ti. Atoms within 0.35 Å of a plane are labelled, and values inside their cores mean nothing. Any specks or ragged edges where the density is low are numerical noise.

VASP averages an electron's electrostatic energy in the smooth density over a small sphere round each nucleus. Between atoms of one element, a lower energy tends to bind the core electrons more tightly. It isn't a core level, which also feels exchange and correlation, and the true shape of the atom's own shells inside its sphere. So calculated core levels can split by more or less. These are VASP's values in eV, with the atoms in order of atomic number.

```
 average (electrostatic) potential at core
       1-122.4073       2-121.9805       3 -90.9091       4 -90.6821       5 -90.3516
       6 -89.8276       7 -90.3522       8 -90.0801       9-106.4429      10-106.6889
      11-106.9003      12-107.1292      13 -60.2155      14 -59.7324      15 -59.5331
      16 -59.0899      17 -58.7216      18 -58.3055      19 -58.3329      20 -58.7570
      21 -58.8000      22 -59.1410      23 -59.6716      24 -59.1441      25 -58.8061
      26 -59.1907      27 -58.7023      28 -59.1714      29 -59.2444      30 -59.6266
```

| Site | Energy at the core (eV) | Below the element's mean (eV) | Madelung potential of the Bader charges (V) | Of the nominal charges (V) |
| --- | --- | --- | --- | --- |
| Ti1 | -106.443 | -0.35 | -13.37 | -35.26 |
| Ti2 | -106.689 | -0.10 | -11.65 | -27.76 |
| Ti3 | -106.900 | +0.11 | -12.28 | -28.29 |
| Ti4 | -107.129 | +0.34 | -9.78 | -19.52 |
| Si1 | -90.909 | +0.54 | -12.81 | -20.64 |
| Si2 | -90.682 | +0.31 | -21.14 | -30.98 |
| Si3 | -90.352 | -0.02 | -28.90 | -40.78 |
| Si4 | -89.828 | -0.54 | -23.48 | -42.48 |
| Si5 | -90.352 | -0.01 | -15.06 | -28.89 |
| Si6 | -90.080 | -0.29 | -16.53 | -33.75 |
| Se1 | -60.215 | +1.09 | +13.78 | +31.15 |
| Se2 | -59.732 | +0.61 | +13.16 | +27.95 |
| Se3 | -59.533 | +0.41 | +11.55 | +22.12 |
| Se4 | -59.090 | -0.03 | +9.59 | +13.57 |
| Se5 | -58.722 | -0.40 | +7.81 | +9.42 |
| Se6 | -58.306 | -0.82 | +7.75 | +11.18 |
| Se7 | -58.333 | -0.79 | +5.56 | +11.61 |
| Se8 | -58.757 | -0.36 | +6.59 | +14.34 |
| Se9 | -58.800 | -0.32 | +9.14 | +21.25 |
| Se10 | -59.141 | +0.02 | +10.66 | +21.67 |
| Se11 | -59.672 | +0.55 | +11.73 | +22.88 |
| Se12 | -59.144 | +0.02 | +11.57 | +21.48 |
| Se13 | -58.806 | -0.32 | +9.77 | +19.87 |
| Se14 | -59.191 | +0.07 | +8.84 | +16.05 |
| Se15 | -58.702 | -0.42 | +5.74 | +16.62 |
| Se16 | -59.171 | +0.05 | +9.77 | +25.10 |
| Se17 | -59.244 | +0.12 | +10.59 | +28.54 |
| Se18 | -59.627 | +0.51 | +12.37 | +29.39 |
| O1 | -122.407 | +0.21 | +25.38 | +37.76 |
| O2 | -121.981 | -0.21 | +24.90 | +33.38 |

The Madelung potentials are Ewald sums over point charges at the other nuclei. A higher one binds electrons more tightly, but it leaves out the atom's own charge and the shapes of its neighbours, so it need not follow small shifts. Their energy, E = ½ Σ qV, is -10.18 eV per atom with the Bader charges and -35.07 with the nominal ones.
